# Inelastic neutron scattering: Lu3B8Sb5O24, polymorph S11

The nominal charges in Lu3B8Sb5O24 are Lu +3, B +3, Sb +3 and O -2.

The phonons here are calculated in the learned interatomic potential that was used for the structure search.

A neutron that creates a phonon loses that phonon's energy, so the scattering at each momentum transfer Q maps the spectrum. For one mode of angular frequency ω and eigenvector e, the strength is |Σ b·exp(−Q·U·Q/2)·(Q·e)/√m|²·(n + 1)·ħ/(2ω). Σ runs over the primitive cell's N atoms, b is the natural element's coherent scattering length in pymatgen's table, U the atom's mean square displacement, m its mass and n the mode's occupation. The dynamical matrix is taken at Q with the atoms' positions in its phases, so e already holds the phase factor through which the atoms interfere. S(Q, E) is the sum of the strengths in an energy bin, averaged over the directions of Q, and divided by N and by the bin's width. Modes under 0.1 THz are left out.

## Polymorph S11

The phonons are the learned potential's, from a supercell of 3200 atoms. In each of 40 shells of Q, 0.25 1/Å thick, 100 vectors were drawn at random. The table gives S(Q, E) in thousandths of fm² per meV and atom, averaged over ranges of Q in 1/Å. Empty rows are skipped. Below the optical modes the scattering comes from few of the vectors, and is the least sure. Warming fills the low modes, but its thermal factor also weakens every one-phonon line, so the warm spectrum can lie under the cold one at high energies.

| Energy (meV) | 20 K, Q 0 to 2 | 20 K, Q 2 to 4 | 20 K, Q 4 to 6 | 20 K, Q 6 to 8 | 20 K, Q 8 to 10 | 300 K, Q 2 to 10 |
| --- | --- | --- | --- | --- | --- | --- |
| 0.0 to 2.6 | 0.2 | 13.1 | 5.0 | 17.8 | 72.2 | 211.2 |
| 2.6 to 5.2 | 1.1 | 14.2 | 33.9 | 68.1 | 95.5 | 217.1 |
| 5.2 to 7.8 | 2.4 | 21.1 | 54.6 | 101.5 | 159.8 | 246.9 |
| 7.8 to 10.4 | 2.2 | 19.4 | 53.6 | 96.3 | 140.6 | 177.2 |
| 10.4 to 13.0 | 1.8 | 17.0 | 44.6 | 81.7 | 124.8 | 125.1 |
| 13.0 to 15.6 | 1.9 | 14.5 | 40.1 | 74.2 | 108.1 | 93.8 |
| 15.6 to 18.2 | 2.2 | 13.9 | 37.3 | 70.5 | 97.4 | 75.2 |
| 18.2 to 20.8 | 2.3 | 17.7 | 46.7 | 81.6 | 112.1 | 79.7 |
| 20.8 to 23.4 | 2.9 | 19.4 | 54.1 | 93.8 | 132.3 | 84.4 |
| 23.4 to 26.0 | 2.9 | 18.7 | 52.2 | 86.4 | 130.1 | 75.9 |
| 26.0 to 28.6 | 3.0 | 17.9 | 48.5 | 82.7 | 123.7 | 68.9 |
| 28.6 to 31.2 | 3.2 | 17.1 | 46.7 | 78.4 | 118.8 | 63.4 |
| 31.2 to 33.8 | 2.4 | 12.2 | 38.0 | 62.4 | 94.7 | 49.2 |
| 33.8 to 36.4 | 2.1 | 10.6 | 32.1 | 53.8 | 78.9 | 39.7 |
| 36.4 to 39.0 | 1.8 | 7.7 | 22.5 | 38.0 | 56.5 | 27.4 |
| 39.0 to 41.6 | 1.5 | 6.5 | 20.5 | 33.0 | 50.4 | 24.1 |
| 41.6 to 44.2 | 1.2 | 5.9 | 19.3 | 31.7 | 45.8 | 22.2 |
| 44.2 to 46.8 | 1.2 | 5.3 | 17.8 | 28.6 | 40.9 | 19.3 |
| 46.8 to 49.4 | 0.7 | 3.6 | 11.4 | 17.6 | 29.9 | 12.9 |
| 49.4 to 52.0 | 0.4 | 2.2 | 7.4 | 11.2 | 18.5 | 8.3 |
| 52.0 to 54.6 | 0.6 | 4.3 | 13.0 | 19.8 | 31.6 | 14.4 |
| 54.6 to 57.2 | 0.6 | 3.4 | 11.5 | 16.9 | 26.3 | 11.9 |
| 57.2 to 59.8 | 0.6 | 3.2 | 10.1 | 16.3 | 24.8 | 11.0 |
| 59.8 to 62.4 | 0.1 | 0.9 | 2.8 | 4.0 | 7.2 | 3.0 |
| 62.4 to 65.0 | 0.2 | 1.5 | 4.2 | 6.1 | 11.3 | 4.3 |
| 65.0 to 67.6 | 0.1 | 0.3 | 1.0 | 1.5 | 2.4 | 1.0 |
| 67.6 to 70.2 | 0.2 | 1.2 | 5.5 | 8.0 | 12.7 | 4.8 |
| 70.2 to 72.8 | 0.6 | 3.9 | 15.9 | 23.1 | 39.7 | 15.5 |
| 72.8 to 75.4 | 1.0 | 4.9 | 20.2 | 30.1 | 48.8 | 19.0 |
| 75.4 to 78.0 | 0.0 | 0.0 | 0.1 | 0.1 | 0.1 | 0.1 |
| 80.6 to 83.1 | 0.3 | 1.7 | 7.4 | 11.2 | 16.5 | 6.9 |
| 83.1 to 85.7 | 0.8 | 5.2 | 19.0 | 29.8 | 44.6 | 18.2 |
| 85.7 to 88.3 | 0.4 | 4.2 | 13.3 | 21.6 | 34.0 | 13.8 |
| 88.3 to 90.9 | 0.3 | 4.4 | 14.1 | 24.1 | 37.0 | 14.7 |
| 90.9 to 93.5 | 0.4 | 4.6 | 15.1 | 25.9 | 37.9 | 15.6 |
| 93.5 to 96.1 | 0.0 | 0.3 | 1.5 | 2.4 | 3.5 | 1.5 |
| 114.3 to 116.9 | 0.9 | 2.6 | 8.7 | 16.2 | 22.4 | 9.1 |
| 116.9 to 119.5 | 0.9 | 2.7 | 8.5 | 16.4 | 22.0 | 8.8 |
| 119.5 to 122.1 | 0.5 | 1.4 | 4.5 | 8.6 | 11.3 | 4.6 |
| 122.1 to 124.7 | 0.1 | 0.3 | 1.1 | 2.1 | 2.7 | 1.1 |
| 137.7 to 140.3 | 0.0 | 0.3 | 0.5 | 1.3 | 2.1 | 0.8 |
| 140.3 to 142.9 | 0.1 | 1.2 | 1.5 | 4.4 | 4.9 | 2.3 |
| 142.9 to 145.5 | 0.2 | 2.0 | 2.4 | 6.9 | 8.6 | 3.7 |
| 145.5 to 148.1 | 0.2 | 2.8 | 3.2 | 8.7 | 11.7 | 5.0 |
| 148.1 to 150.7 | 0.2 | 1.8 | 2.2 | 6.2 | 8.6 | 3.5 |
| 150.7 to 153.3 | 0.2 | 2.6 | 3.1 | 8.2 | 11.4 | 4.7 |
| 153.3 to 155.9 | 0.1 | 1.0 | 1.3 | 3.2 | 4.5 | 1.8 |
| 155.9 to 158.5 | 0.1 | 0.8 | 1.0 | 2.9 | 3.6 | 1.5 |
| 163.7 to 166.3 | 0.1 | 1.4 | 1.6 | 4.4 | 6.2 | 2.6 |
| 166.3 to 168.9 | 0.2 | 2.7 | 3.1 | 8.1 | 11.9 | 5.0 |
| 168.9 to 171.5 | 0.1 | 1.6 | 1.8 | 4.5 | 6.8 | 2.8 |
| 171.5 to 174.1 | 0.2 | 2.3 | 2.7 | 6.6 | 10.2 | 4.1 |
| 174.1 to 176.7 | 0.1 | 2.1 | 2.1 | 6.0 | 8.1 | 3.5 |
| 176.7 to 179.3 | 0.0 | 0.2 | 0.2 | 0.5 | 0.9 | 0.4 |
| 179.3 to 181.9 | 0.1 | 1.3 | 1.6 | 3.7 | 6.5 | 2.5 |
| 181.9 to 184.5 | 0.0 | 0.1 | 0.0 | 0.1 | 0.1 | 0.0 |

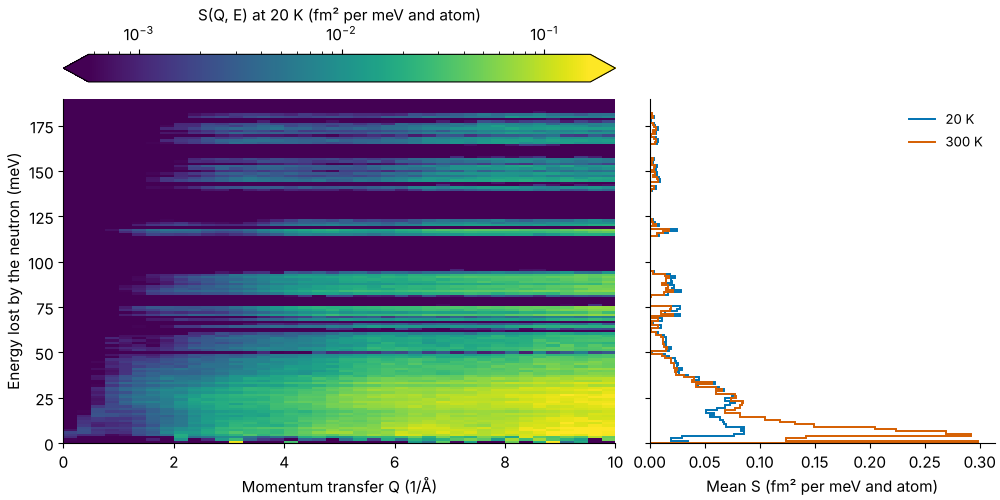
The coherent one-phonon scattering by a powder of S11 at 20 K (left, on a logarithmic scale), and its mean over Q from 2 to 10 1/Å at two temperatures (right). The speckle comes from sampling 100 vectors in each shell of Q.

These are the peaks of the mean spectrum at 20 K. A peak is a bin, 1.30 meV wide, that stands over three combined standard errors above the dip between it and any higher one. The search starts after the first bin that lies wholly above 0.1 THz, and at most the ten highest are listed.

| Energy (meV) | THz | S (fm² per meV and atom) | Standard error of S over ten batches of directions |
| --- | --- | --- | --- |
| 8.4 | 2.04 | 0.0858 | ±0.0013 |
| 22.7 | 5.50 | 0.0772 | ±0.0009 |
| 26.6 | 6.44 | 0.0759 | ±0.0011 |
| 29.2 | 7.07 | 0.0676 | ±0.0008 |
| 33.1 | 8.01 | 0.0596 | ±0.0010 |
| 40.9 | 9.90 | 0.0294 | ±0.0008 |
| 70.8 | 17.12 | 0.0276 | ±0.0004 |
| 74.7 | 18.06 | 0.0275 | ±0.0005 |
| 83.8 | 20.26 | 0.0287 | ±0.0003 |
| 117.6 | 28.43 | 0.0247 | ±0.0005 |

## Limits

The bars cover the sampling alone. Incoherent scattering, absorption, scattering by several phonons and the modes' widths are left out, as is which Q and E an instrument can reach. No separate long-range electric term is added to the phonons, so the splitting of longitudinal from transverse optical modes is missing at Γ and rough near it. Neutrons are strongly absorbed by natural B, and that absorption is left out.
